# Polymorphs under pressure: K2NaCa6Ta6Tl2CuO24, polymorph S98

DFT here is VASP in r²SCAN+rVV10.

The nominal charges in K2NaCa6Ta6Tl2CuO24 are K +1, Na +1, Ca +2, Ta +5, Tl +1, Cu +1 and O -2.

## The polymorphs of K2NaCa6Ta6Tl2CuO24 under pressure

Pressure favours the denser polymorph, since its free energy rises at a rate equal to its volume. All are counted from S98, which has the lowest free energy at 300 K among those calculated in DFT, though it need not have the lowest static energy. To first order, one that lies ΔF above it and differs in volume by ΔV overtakes it at P = −ΔF/ΔV, where one GPa times one Å³ is 6.2415 meV. The static energy ΔE gives a second estimate, without vibrations or the orderings' entropy.

No new runs are needed for this. A static energy is that of the polymorph's lowest state, as it was relaxed for the ranking in r²SCAN+rVV10, with no spin–orbit coupling, and a volume is the mean over its states by their shares at 300 K. The free energies are those of the polymorphs' ranking, which adds the learned potential's harmonic vibrations and the orderings' entropy to DFT's energies. A relaxation settles a volume only roughly, so a ΔV within a chosen 0.5%, here 0.067 Å³/atom, is taken to leave the crossing unresolved.

| polymorph | volume (Å³/atom) | ΔV (Å³/atom) | ΔF at 300 K (meV/atom) | static ΔE (meV/atom) | crossing at 300 K (GPa) | static crossing (GPa) |
| --- | --- | --- | --- | --- | --- | --- |
| S98 | 13.431 | 0.000 | 0.00 | 0.00 | — | — |
| S2 | 15.819 | +2.388 | +8.82 | +9.06 | none | none |
| F1 | 15.821 | +2.390 | +8.90 | +9.30 | none | none |
| F2 | 15.891 | +2.460 | +9.13 | +9.58 | none | none |
| S5 | 15.815 | +2.384 | +9.22 | +9.56 | none | none |
| F3 | 15.813 | +2.382 | +10.20 | +10.66 | none | none |
| S26 | 15.851 | +2.420 | +10.87 | +11.82 | none | none |
| S19 | 15.502 | +2.071 | +11.59 | +12.96 | none | none |
| S18 | 15.646 | +2.215 | +12.17 | +12.68 | none | none |
| S804 | 14.082 | +0.651 | +22.60 | +30.24 | none | none |

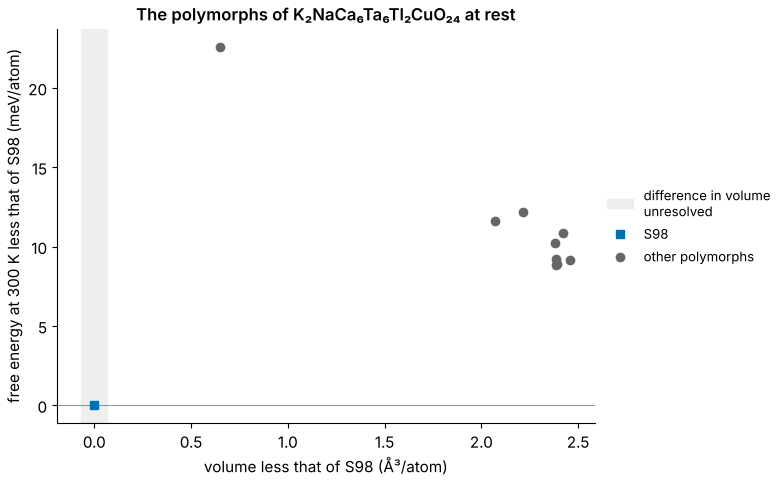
Each polymorph's free energy at 300 K against its static volume, both counted from those of S98. Pressure favours the points to the left.

First order neglects that two polymorphs may compress differently, so it holds only at a pressure that is small beside the bulk modulus. That of S98 is 109.9 GPa, and the order is followed to a fifth of it, 22.0 GPa. No polymorph that is more than 0.5% denser overtakes S98 at 300 K up to 22.0 GPa.

### How far to trust it

The thermal terms are the learned potential's and harmonic, which is poor for a polymorph with soft modes, and nothing here measures their error. The volumes are static ones at rest, so thermal expansion is left out. Only polymorphs that were calculated in DFT are compared, so a denser one that is high at rest would be missed, and so would decomposition into other compounds.
